# The orderings of NaCuAgAuO2 on framework F1

The nominal charges in NaCuAgAuO2 are Na +1, Cu +1, Ag +1, Au +1 and O -2. This lists ways in which its elements can be arranged on one framework, each relaxed, atoms and cell together. These energies come from a learned interatomic potential, not from DFT, and are for static structures at zero pressure.

Framework F1 was taken from state S1. In its cell of 48 atoms, Na, Cu, Ag and Au share sites, which gives 99561092450391000 arrangements. With the shared sites taken as alike it has space group P21/m, and 8 symmetry operations map the cell on itself. 2694 distinct ones were relaxed. A lattice cluster expansion proposed most of them, by importance sampling, but every energy is the potential's own. In 965 the atoms left the framework as they relaxed. Most random orderings don't keep this framework.

The mean cell, in Å and degrees: a 5.618, b 6.554, c 19.564, α 89.1, β 90.0, γ 64.6
Its other atoms, in fractional coordinates:
O 0.441 0.898 0.276
O 0.543 0.174 0.446
O 0.455 0.836 0.562
O 0.586 0.110 0.734
O 0.708 0.323 0.272
O 0.343 0.573 0.417
O 0.657 0.432 0.591
O 0.277 0.685 0.738
O 0.921 0.898 0.276
O 0.042 0.175 0.446
O 0.967 0.836 0.561
O 0.065 0.110 0.734
O 0.229 0.323 0.272
O 0.844 0.572 0.417
O 0.170 0.431 0.591
O 0.799 0.684 0.738
The shared sites:
1 0.559 0.142 0.850
2 0.447 0.865 0.160
3 0.323 0.614 0.301
4 0.445 0.869 0.442
5 0.676 0.407 0.707
6 0.432 0.897 0.734
7 0.439 0.882 0.952
8 0.568 0.125 0.057
9 0.315 0.632 0.852
10 0.693 0.375 0.158
11 0.575 0.111 0.276
12 0.693 0.373 0.432
13 0.312 0.635 0.577
14 0.563 0.133 0.570
15 0.690 0.381 0.953
16 0.317 0.627 0.057
17 0.060 0.142 0.850
18 0.947 0.865 0.160
19 0.829 0.601 0.300
20 0.945 0.869 0.442
21 0.059 0.141 0.570
22 0.932 0.897 0.734
23 0.939 0.883 0.952
24 0.068 0.125 0.057
25 0.814 0.632 0.852
26 0.192 0.375 0.158
27 0.075 0.111 0.276
28 0.194 0.373 0.432
29 0.812 0.635 0.577
30 0.184 0.395 0.707
31 0.190 0.380 0.953
32 0.817 0.626 0.057

Each line gives the elements on the shared sites in that order, the space group before relaxing if it isn't P1, the number of arrangements that symmetry makes the same as this one, the relaxed volume in Å³/atom, and the energy in meV per atom above the lowest state of NaCuAgAuO2 that the search found. These are the 100 lowest of the 2694, in no order.

Au Ag Cu Na Cu Na Au Au Ag Ag Na Cu Na Cu Ag Au Ag Ag Cu Na Cu Na Au Au Ag Ag Na Cu Na Cu Au Au, ×8, 13.17, +6.0
Ag Ag Cu Cu Cu Na Au Au Ag Ag Na Na Na Cu Au Au Ag Ag Cu Cu Cu Na Au Au Ag Ag Na Na Na Cu Au Au, P21/m, ×1, 13.27, -0.6
Ag Ag Na Na Na Cu Ag Au Ag Ag Cu Cu Cu Na Au Au Ag Au Na Na Na Cu Au Au Ag Ag Cu Cu Cu Na Au Au, Cm, ×4, 13.55, +5.1
Ag Au Na Cu Cu Na Au Au Ag Ag Cu Na Cu Na Ag Au Ag Ag Na Cu Na Na Au Au Ag Ag Cu Na Cu Cu Au Au, Cm, ×4, 13.24, +4.0
Au Ag Na Cu Cu Na Au Au Ag Ag Cu Na Cu Na Au Au Ag Ag Na Cu Na Na Au Ag Ag Ag Cu Na Cu Cu Au Au, Cm, ×4, 13.26, +4.5
Au Ag Cu Na Cu Na Ag Au Ag Ag Na Cu Na Cu Au Au Ag Ag Cu Na Cu Na Au Au Ag Ag Na Cu Na Cu Au Au, ×8, 13.18, +6.2
Ag Ag Na Na Na Cu Au Au Ag Ag Cu Cu Cu Na Ag Au Ag Au Na Na Na Cu Au Au Ag Ag Cu Cu Cu Na Au Au, Cm, ×4, 13.55, +5.2
Ag Ag Na Na Na Cu Au Au Ag Ag Cu Cu Cu Na Au Au Ag Ag Na Na Na Cu Ag Au Ag Au Cu Cu Cu Na Au Au, Cm, ×4, 13.54, +4.9
Ag Ag Na Na Na Cu Ag Au Ag Ag Cu Cu Cu Na Au Au Au Ag Na Na Na Cu Au Au Ag Ag Cu Cu Cu Na Au Au, ×8, 13.55, +4.3
Ag Ag Na Na Na Cu Au Au Ag Ag Cu Cu Cu Na Ag Au Ag Ag Na Na Na Cu Au Au Ag Au Cu Cu Cu Na Au Au, Cm, ×4, 13.55, +5.1
Au Ag Cu Cu Cu Na Au Au Ag Ag Na Na Na Cu Ag Au Ag Ag Cu Cu Cu Na Au Au Ag Ag Na Na Na Cu Au Au, ×8, 13.25, +3.4
Ag Ag Cu Na Cu Na Au Au Ag Ag Na Cu Na Cu Au Au Ag Ag Cu Na Cu Na Au Au Ag Ag Na Cu Na Cu Au Au, Pm, ×2, 13.19, +2.3
Ag Ag Na Cu Cu Na Au Au Au Ag Cu Na Cu Na Au Au Ag Ag Na Cu Na Na Au Au Ag Ag Cu Na Cu Cu Au Ag, Cm, ×4, 13.24, +4.1
Au Ag Na Na Cu Na Au Au Ag Ag Cu Cu Cu Na Au Au Ag Ag Na Na Na Na Au Au Ag Ag Cu Cu Cu Cu Ag Au, ×8, 13.14, +6.3
Ag Ag Na Cu Cu Na Au Au Ag Ag Cu Na Cu Na Au Au Ag Au Na Cu Na Na Au Au Ag Ag Cu Na Cu Cu Au Ag, ×8, 13.24, +3.2
Ag Ag Cu Cu Na Cu Au Au Ag Au Na Na Na Cu Au Au Ag Ag Cu Cu Cu Cu Au Ag Ag Ag Na Na Na Na Au Au, ×8, 13.13, +6.2
Ag Ag Cu Cu Cu Na Au Au Ag Ag Na Na Cu Na Au Au Ag Ag Cu Cu Na Na Au Au Au Ag Na Na Cu Cu Au Ag, Cm, ×4, 13.16, +6.8
Ag Ag Cu Cu Na Cu Au Au Au Ag Na Na Na Cu Au Au Ag Ag Cu Cu Cu Cu Au Au Ag Ag Na Na Na Na Ag Au, ×8, 13.14, +6.6
Ag Ag Na Cu Cu Na Au Au Ag Ag Cu Na Cu Na Au Au Au Ag Na Cu Na Na Au Au Ag Ag Cu Na Cu Cu Au Ag, Cm, ×4, 13.25, +4.3
Ag Ag Na Cu Cu Na Au Au Ag Ag Cu Na Na Cu Ag Au Au Ag Na Cu Cu Na Au Au Ag Ag Cu Na Na Cu Au Au, ×8, 13.12, +6.0
Ag Au Cu Cu Cu Na Au Ag Ag Au Na Na Na Cu Au Au Ag Ag Cu Cu Cu Na Au Au Ag Ag Na Na Na Cu Au Ag, ×8, 13.24, +7.0
Ag Ag Cu Cu Cu Na Au Au Ag Au Na Na Na Cu Au Au Ag Au Cu Cu Cu Na Au Ag Ag Ag Na Na Na Cu Au Ag, ×8, 13.25, +6.9
Ag Ag Cu Cu Na Cu Au Au Ag Au Na Na Na Cu Au Au Ag Ag Cu Cu Cu Cu Au Au Ag Ag Na Na Na Na Au Ag, ×8, 13.15, +6.5
Ag Ag Cu Na Na Cu Au Ag Ag Au Na Cu Na Cu Au Au Ag Au Cu Na Cu Cu Au Au Ag Ag Na Cu Na Na Au Ag, ×8, 13.24, +6.9
Ag Ag Na Cu Na Cu Au Au Ag Ag Cu Na Cu Na Au Au Ag Ag Na Cu Na Cu Au Au Ag Ag Cu Na Cu Na Au Au, Pm, ×2, 13.14, +2.3
Ag Ag Na Cu Na Cu Au Ag Ag Ag Cu Na Cu Na Au Au Ag Ag Na Cu Na Cu Au Au Ag Au Cu Na Cu Na Au Au, ×8, 13.13, +6.5
Ag Ag Cu Cu Cu Na Ag Au Ag Ag Na Na Na Cu Au Au Ag Ag Cu Cu Cu Na Au Au Ag Au Na Na Na Cu Au Au, Cm, ×4, 13.25, +4.3
Au Ag Na Na Na Cu Au Au Ag Ag Cu Cu Cu Na Ag Au Ag Ag Na Na Na Cu Au Au Ag Ag Cu Cu Cu Na Au Au, ×8, 13.55, +4.3
Ag Ag Cu Cu Cu Na Au Au Ag Ag Na Na Na Cu Au Au Au Ag Cu Cu Cu Na Ag Au Ag Ag Na Na Na Cu Au Au, ×8, 13.24, +3.2
Ag Ag Na Na Cu Na Au Au Ag Ag Cu Cu Cu Na Au Au Ag Ag Na Na Na Na Au Ag Ag Au Cu Cu Cu Cu Au Au, ×8, 13.13, +6.0
Ag Au Cu Cu Na Cu Au Au Ag Ag Na Na Na Cu Ag Au Ag Ag Cu Cu Cu Cu Au Au Ag Ag Na Na Na Na Au Au, Cm, ×4, 13.12, +7.0
Ag Ag Cu Cu Cu Na Au Au Ag Ag Na Na Na Cu Ag Au Ag Au Cu Cu Cu Na Au Au Ag Ag Na Na Na Cu Au Au, Cm, ×4, 13.24, +4.0
Ag Ag Na Cu Cu Na Au Au Ag Ag Cu Na Cu Na Au Au Au Ag Na Cu Na Na Au Ag Ag Ag Cu Na Cu Cu Au Au, Cm, ×4, 13.26, +4.4
Ag Ag Na Cu Cu Na Au Au Ag Ag Cu Na Cu Na Au Au Ag Ag Na Cu Na Na Au Au Ag Au Cu Na Cu Cu Ag Au, Cm, ×4, 13.26, +4.5
Ag Ag Cu Na Na Cu Au Au Ag Au Na Cu Na Cu Au Au Ag Ag Cu Na Cu Cu Au Au Ag Ag Na Cu Na Na Au Ag, ×8, 13.24, +3.4
Ag Ag Na Cu Na Cu Au Ag Ag Ag Cu Na Cu Na Au Au Ag Au Na Cu Na Cu Au Au Ag Ag Cu Na Cu Na Au Au, ×8, 13.12, +6.1
Ag Ag Na Na Na Cu Au Au Ag Ag Cu Cu Cu Na Au Au Ag Ag Na Na Na Cu Au Au Ag Ag Cu Cu Cu Na Au Au, P21/m, ×1, 13.56, 0.0
Ag Ag Na Na Na Cu Au Au Au Ag Cu Cu Cu Na Au Ag Ag Ag Na Na Na Cu Au Au Ag Ag Cu Cu Cu Na Au Au, Cm, ×4, 13.54, +4.8
Ag Ag Na Cu Na Cu Au Au Ag Ag Cu Na Cu Na Au Ag Ag Ag Na Cu Na Cu Au Au Ag Au Cu Na Cu Na Au Au, ×8, 13.12, +6.2
Au Ag Na Cu Cu Na Ag Au Au Ag Cu Na Cu Na Au Au Ag Ag Na Cu Na Na Au Au Ag Ag Cu Na Cu Cu Ag Au, ×8, 13.24, +6.8
Ag Ag Na Na Cu Na Au Au Ag Ag Cu Cu Na Cu Au Au Ag Ag Na Na Cu Na Au Au Ag Ag Cu Cu Na Cu Au Au, Pm, ×2, 13.04, +4.1
Au Ag Na Cu Cu Na Au Au Ag Ag Cu Na Cu Na Au Au Ag Ag Na Cu Na Na Au Au Ag Ag Cu Na Cu Cu Au Ag, Cm, ×4, 13.26, +4.3
Au Ag Cu Cu Cu Na Au Au Ag Ag Na Na Na Cu Au Ag Ag Ag Cu Cu Cu Na Au Au Ag Ag Na Na Na Cu Au Au, Cm, ×4, 13.25, +4.3
Ag Ag Na Na Na Cu Au Au Ag Ag Cu Cu Cu Na Au Ag Ag Ag Na Na Na Cu Au Au Ag Au Cu Cu Cu Na Au Au, ×8, 13.55, +4.1
Ag Ag Cu Cu Cu Na Ag Au Ag Au Na Na Na Cu Au Au Ag Ag Cu Cu Cu Na Au Au Ag Ag Na Na Na Cu Au Au, Cm, ×4, 13.25, +4.4
Ag Ag Na Cu Cu Na Au Au Ag Ag Cu Na Na Cu Au Au Ag Ag Na Cu Cu Na Au Au Ag Ag Cu Na Na Cu Au Au, Pm, ×2, 13.14, +2.3
Ag Ag Na Na Cu Na Au Au Ag Au Cu Cu Cu Na Ag Au Ag Ag Na Na Na Na Au Au Ag Ag Cu Cu Cu Cu Au Au, Cm, ×4, 13.12, +6.5
Ag Ag Na Cu Cu Na Au Ag Ag Ag Cu Na Cu Na Au Au Ag Ag Na Cu Na Na Au Au Au Ag Cu Na Cu Cu Au Au, Cm, ×4, 13.25, +4.1
Ag Ag Cu Cu Cu Na Au Au Ag Au Na Na Na Cu Au Au Ag Ag Cu Cu Cu Na Au Au Ag Ag Na Na Na Cu Ag Au, Cm, ×4, 13.27, +4.5
Ag Ag Cu Cu Cu Na Au Au Ag Au Na Na Cu Na Au Ag Ag Ag Cu Cu Na Na Au Au Ag Ag Na Na Cu Cu Au Au, ×8, 13.18, +6.6
Ag Ag Na Cu Cu Na Ag Au Au Ag Cu Na Cu Na Au Au Ag Ag Na Cu Na Na Au Au Ag Ag Cu Na Cu Cu Au Au, ×8, 13.24, +3.2
Ag Au Na Na Cu Na Au Au Ag Ag Cu Cu Cu Na Au Au Ag Ag Na Na Na Na Au Au Ag Ag Cu Cu Cu Cu Au Ag, ×8, 13.13, +6.3
Au Ag Na Na Na Cu Au Au Ag Ag Cu Cu Cu Na Au Au Ag Ag Na Na Na Cu Ag Au Au Ag Cu Cu Cu Na Ag Au, ×8, 13.23, +7.0
Ag Ag Cu Na Cu Na Au Au Ag Au Na Cu Na Cu Au Au Ag Ag Cu Na Cu Na Au Ag Ag Ag Na Cu Na Cu Au Au, ×8, 13.15, +6.1
Au Ag Na Na Na Cu Ag Au Ag Ag Cu Cu Cu Na Au Au Ag Ag Na Na Na Cu Au Au Au Ag Cu Cu Cu Na Ag Au, ×8, 13.23, +6.8
Ag Ag Cu Na Na Cu Au Au Ag Ag Na Cu Cu Na Au Au Ag Ag Cu Na Na Cu Au Au Ag Au Na Cu Cu Na Ag Au, Cm, ×4, 13.13, +6.6
Au Ag Cu Na Cu Na Au Au Ag Ag Na Cu Na Cu Au Au Ag Ag Cu Na Cu Na Au Au Ag Ag Na Cu Na Cu Au Ag, Cm, ×4, 13.19, +6.8
Ag Ag Na Cu Cu Na Au Au Ag Au Cu Na Cu Na Au Au Ag Ag Na Cu Na Na Ag Au Ag Ag Cu Na Cu Cu Au Au, Cm, ×4, 13.25, +4.4
Ag Ag Na Cu Cu Na Au Au Ag Ag Cu Na Cu Na Ag Au Ag Ag Na Cu Na Na Au Au Ag Au Cu Na Cu Cu Au Au, Cm, ×4, 13.26, +4.6
Ag Ag Na Cu Cu Na Au Au Ag Au Cu Na Cu Na Au Au Ag Au Na Cu Na Na Au Ag Ag Ag Cu Na Cu Cu Au Ag, ×8, 13.24, +6.8
Ag Au Na Cu Na Cu Ag Au Ag Ag Cu Na Cu Na Au Au Ag Ag Na Cu Na Cu Au Au Ag Ag Cu Na Cu Na Au Au, Cm, ×4, 13.12, +6.5
Ag Au Na Na Na Cu Ag Au Ag Ag Cu Cu Cu Na Au Au Ag Ag Na Na Na Cu Au Au Ag Ag Cu Cu Cu Na Au Au, Cm, ×4, 13.55, +5.0
Ag Au Cu Na Cu Na Au Ag Ag Ag Na Cu Na Cu Au Au Ag Ag Cu Na Cu Na Au Au Ag Ag Na Cu Na Cu Au Au, ×8, 13.17, +6.4
Ag Ag Cu Cu Na Cu Au Ag Ag Ag Na Na Na Cu Au Au Ag Au Cu Cu Cu Cu Au Au Ag Ag Na Na Na Na Au Au, ×8, 13.12, +6.0
Ag Ag Cu Cu Cu Na Au Au Ag Ag Na Na Na Cu Au Au Ag Ag Cu Cu Cu Na Au Ag Ag Au Na Na Na Cu Au Au, ×8, 13.25, +3.4
Ag Au Na Na Na Cu Au Au Ag Ag Cu Cu Cu Na Ag Au Ag Ag Na Na Na Cu Au Au Ag Ag Cu Cu Cu Na Au Au, Cm, ×4, 13.54, +5.1
Ag Ag Cu Cu Cu Na Au Au Ag Ag Na Na Na Cu Au Au Ag Ag Cu Cu Cu Na Au Au Ag Au Na Na Na Cu Ag Au, Cm, ×4, 13.26, +4.4
Ag Ag Na Cu Cu Na Au Au Ag Ag Cu Na Cu Na Au Au Ag Au Na Cu Na Na Ag Au Ag Ag Cu Na Cu Cu Au Au, Cm, ×4, 13.24, +3.9
Au Ag Cu Cu Na Cu Ag Au Ag Ag Na Na Na Cu Au Au Ag Ag Cu Cu Cu Cu Au Au Ag Ag Na Na Na Na Au Au, ×8, 13.13, +5.9
Ag Ag Cu Cu Cu Na Au Au Ag Ag Na Na Cu Na Au Au Ag Au Cu Cu Na Na Ag Au Ag Ag Na Na Cu Cu Au Au, Cm, ×4, 13.12, +6.6
Ag Ag Na Cu Cu Na Au Ag Au Ag Cu Na Cu Na Au Au Ag Ag Na Cu Na Na Au Au Ag Ag Cu Na Cu Cu Au Au, Cm, ×4, 13.25, +4.3
Ag Ag Na Na Na Cu Au Au Au Ag Cu Cu Cu Na Au Au Ag Ag Na Na Na Cu Au Ag Ag Ag Cu Cu Cu Na Au Au, Cm, ×4, 13.55, +4.9
Ag Ag Na Na Na Cu Au Ag Ag Ag Cu Cu Na Cu Au Au Ag Au Na Na Cu Cu Au Au Ag Ag Cu Cu Na Na Au Au, ×8, 13.14, +6.4
Ag Ag Na Cu Na Cu Au Au Ag Ag Cu Na Na Cu Au Au Ag Ag Na Cu Cu Cu Au Au Ag Ag Cu Na Na Na Au Au, P21/m, ×1, 13.04, +4.1
Ag Ag Na Na Cu Na Au Au Ag Ag Cu Cu Cu Na Ag Au Ag Ag Na Na Na Na Au Au Au Ag Cu Cu Cu Cu Au Au, ×8, 13.13, +5.9
Ag Ag Na Na Na Cu Au Au Ag Au Cu Cu Cu Na Au Au Ag Ag Na Na Na Cu Au Ag Ag Ag Cu Cu Cu Na Au Au, ×8, 13.56, +4.1
Au Ag Na Na Na Cu Ag Au Au Ag Cu Cu Cu Na Au Au Ag Ag Na Na Na Cu Au Au Ag Ag Cu Cu Cu Na Ag Au, ×8, 13.24, +6.9
Ag Ag Cu Na Na Cu Au Au Au Ag Na Cu Na Cu Ag Au Ag Ag Cu Na Cu Cu Au Au Ag Ag Na Cu Na Na Au Au, ×8, 13.24, +3.4
Ag Ag Na Na Cu Na Ag Au Ag Ag Cu Cu Cu Na Au Au Ag Ag Na Na Na Na Au Au Au Ag Cu Cu Cu Cu Au Au, ×8, 13.13, +6.1
Ag Au Cu Cu Cu Na Au Au Ag Ag Na Na Na Cu Au Au Ag Ag Cu Cu Cu Na Ag Au Ag Ag Na Na Na Cu Au Au, Cm, ×4, 13.24, +4.1
Ag Ag Cu Cu Na Cu Au Au Ag Ag Na Na Na Cu Ag Au Au Ag Cu Cu Cu Cu Au Au Ag Ag Na Na Na Na Au Au, ×8, 13.13, +6.1
Au Ag Na Na Cu Na Au Au Ag Ag Cu Cu Cu Na Au Au Ag Ag Na Na Na Na Ag Au Ag Ag Cu Cu Cu Cu Au Au, ×8, 13.23, +6.7
Ag Ag Na Cu Cu Na Au Ag Ag Ag Cu Na Cu Na Au Au Ag Ag Na Cu Na Na Au Au Ag Au Cu Na Cu Cu Au Au, ×8, 13.25, +3.7
Ag Ag Cu Cu Cu Na Au Au Ag Au Na Na Na Cu Au Au Ag Ag Cu Cu Cu Na Au Au Ag Ag Na Na Na Cu Au Ag, ×8, 13.26, +3.6
Ag Ag Na Cu Cu Na Au Au Ag Ag Cu Na Cu Na Au Au Ag Ag Na Cu Na Na Au Au Ag Ag Cu Na Cu Cu Au Au, Pm, ×2, 13.26, -0.5
Ag Ag Na Na Cu Na Au Ag Ag Ag Cu Cu Cu Na Au Au Ag Au Na Na Na Na Au Au Ag Ag Cu Cu Cu Cu Au Au, ×8, 13.13, +6.5
Ag Ag Na Cu Cu Na Au Au Au Ag Cu Na Cu Na Au Ag Ag Ag Na Cu Na Na Au Au Ag Ag Cu Na Cu Cu Au Au, Cm, ×4, 13.24, +3.9
Ag Au Cu Cu Cu Na Ag Au Ag Ag Na Na Na Cu Au Au Ag Ag Cu Cu Cu Na Au Au Ag Ag Na Na Na Cu Au Au, Cm, ×4, 13.24, +3.9
Ag Au Na Cu Cu Na Au Au Ag Ag Cu Na Cu Na Au Au Ag Ag Na Cu Na Na Au Ag Ag Ag Cu Na Cu Cu Au Au, ×8, 13.24, +3.3
Ag Au Cu Cu Cu Na Au Au Ag Au Na Na Na Cu Au Au Ag Ag Cu Cu Cu Na Au Ag Ag Ag Na Na Na Cu Au Ag, ×8, 13.24, +7.0
Au Ag Na Cu Cu Na Au Au Ag Ag Cu Na Cu Na Ag Au Ag Ag Na Cu Na Na Au Au Ag Ag Cu Na Cu Cu Au Au, ×8, 13.26, +3.7
Ag Ag Na Na Cu Na Au Au Ag Ag Cu Cu Cu Na Au Au Ag Ag Na Na Na Na Au Au Ag Ag Cu Cu Cu Cu Au Au, Pm, ×2, 13.22, +2.3
Ag Ag Na Cu Cu Na Au Au Ag Au Cu Na Na Cu Au Au Ag Ag Na Cu Cu Na Au Ag Ag Ag Cu Na Na Cu Au Au, ×8, 13.14, +6.4
Ag Ag Cu Cu Na Cu Ag Au Ag Ag Na Na Na Cu Au Au Ag Au Cu Cu Cu Cu Au Au Ag Ag Na Na Na Na Au Au, Cm, ×4, 13.12, +6.7
Au Ag Na Cu Cu Na Ag Au Ag Ag Cu Na Cu Na Au Au Ag Ag Na Cu Na Na Au Au Ag Ag Cu Na Cu Cu Au Au, ×8, 13.26, +3.4
Au Ag Cu Cu Na Cu Au Ag Ag Ag Na Na Na Cu Au Au Ag Ag Cu Cu Cu Cu Au Au Ag Ag Na Na Na Na Au Au, Cm, ×4, 13.12, +6.6
Ag Au Na Cu Cu Na Au Au Ag Ag Cu Na Cu Na Au Au Ag Ag Na Cu Na Na Au Au Ag Ag Cu Na Cu Cu Ag Au, Cm, ×4, 13.24, +4.2
Ag Ag Na Cu Na Cu Au Au Ag Ag Cu Na Cu Na Au Au Ag Ag Na Cu Na Cu Au Au Au Ag Cu Na Cu Na Au Ag, Cm, ×4, 13.13, +6.6
Ag Ag Cu Cu Na Cu Au Au Ag Ag Na Na Na Cu Au Au Ag Au Cu Cu Cu Cu Ag Au Ag Ag Na Na Na Na Au Au, Cm, ×4, 13.12, +6.6
Ag Ag Cu Cu Na Cu Au Au Ag Ag Na Na Na Cu Ag Au Ag Au Cu Cu Cu Cu Au Au Ag Ag Na Na Na Na Au Au, Cm, ×4, 13.11, +6.8

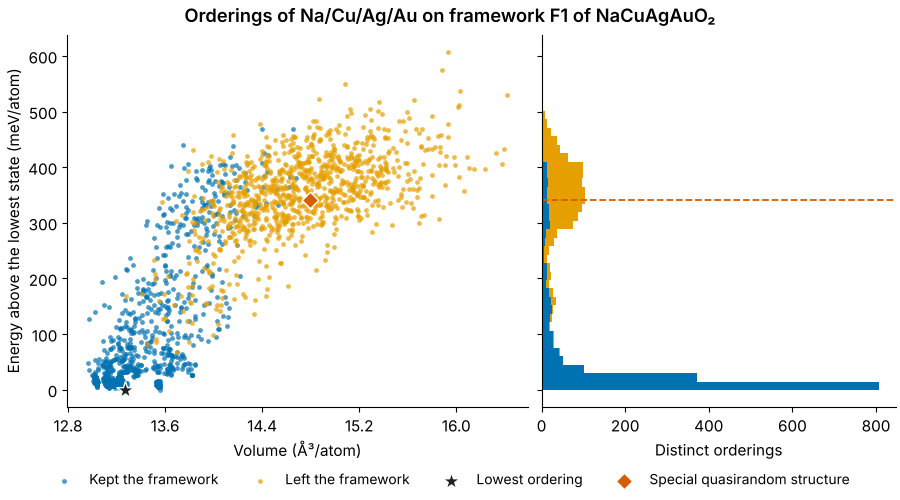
A sample of 2,694 orderings of Na/Cu/Ag/Au in the 48-atom cell of framework F1, weighted towards low energies, lies from -0.6 to +607.8 meV/atom once relaxed. The special quasirandom structure lies at +340.3. In 965 the atoms left the framework.
